# Thermal conductivity of the lattice: Na2Cu4TeCl8, polymorph S777

The DFT runs are in VASP (r²SCAN+rVV10).

The nominal charges in Na2Cu4TeCl8 are Na +1, Cu +2, Te -2 and Cl -1.

The phonons here are calculated in the learned interatomic potential that was used for the structure search.

Phonons carry heat in two ways. Each mode travels as a particle until it is scattered, which gives κ = Σ c·v·v·τ/V from its heat capacity c, group velocity v and lifetime τ. Where branches lie closer together than their widths, heat also passes between them like a wave. That second part, the coherence, comes from the terms of the Green–Kubo formula that join two different branches at one wave vector, each weighted by a Lorentzian of their difference in frequency with the sum of their widths. It is negligible in simple crystals, but its share grows with temperature, and it can dominate in large or soft cells. Both need the modes' widths, and so the cubic part of the energy.

## Polymorph S777

The structure (15 atoms in the primitive cell) is at rest in the potential, and its harmonic constants come from a supercell of 1500 atoms.

### How anharmonic it is

Six supercells were drawn at each temperature from the harmonic phonons' own distribution of displacements, with zero-point motion and without modes under 0.3 THz. The measure is the rms of the force that the harmonic constants miss, over the rms of the whole force. The test's supercell is smaller than the phonons', and has harmonic constants of its own. Perturbation theory is taken here to be rough where that passes 0.4.

| T (K) | All atoms | Na | Cl | Cu | Te |
| --- | --- | --- | --- | --- | --- |
| 100 | 0.269 | 0.222 | 0.247 | 0.320 | 0.250 |
| 300 | 0.408 | 0.399 | 0.397 | 0.455 | 0.273 |
| 600 | 0.582 | 0.539 | 0.561 | 0.649 | 0.418 |

### Third-order force constants

Each atom of the primitive cell was moved by ±0.03 Å along each axis, together with each atom within 6.14 Å of it, in a supercell of 105 atoms. That took 24,084 supercells. From the force F on a third atom, Φ = −[F(+,+) − F(+,−) − F(−,+) + F(−,−)]/(4h²), where h is the step. The constants were kept for the 16,125 ordered sets of three atoms, the first in the primitive cell, that all lie within that range of one another. They should not depend on the order of the three, and averaging over the orders changed them by 0.95%. They should also sum to zero over any one atom, since moving the whole crystal costs nothing. The cut-off breaks that rule slightly, and restoring it changed them by 1.68%.

### Widths

A mode decays into two others, or merges with one, at a rate given by the golden rule, and its width is that rate over 2π. The sum runs over a mesh of 540 wave vectors, of which 272 are distinct, with tetrahedra for the conservation of energy. Natural isotopes add a width that doesn't depend on temperature. Widths here are full widths in THz, and a lifetime is τ = 1/(2π × width). These are the optical modes at Γ. The rule fails for a mode that is wider than its frequency, and overstates the isotopes' width in a flat branch. No separate long-range electric term is added to the phonons, so the splitting of longitudinal from transverse optical modes is missing at Γ and rough near it.

| Mode | THz | Width at 100 K | 300 K | 600 K | From isotopes | Lifetime at 300 K (ps) |
| --- | --- | --- | --- | --- | --- | --- |
| 4 | 1.11 | 0.0138 | 0.0480 | 0.0977 | 0.0002 | 3.30 |
| 5 | 1.25 | 0.0230 | 0.0870 | 0.1783 | 0.0002 | 1.83 |
| 6 | 1.43 | 0.0145 | 0.0524 | 0.1070 | 0.0002 | 3.02 |
| 7 | 1.45 | 0.0201 | 0.0734 | 0.1500 | 0.0003 | 2.16 |
| 8 | 1.63 | 0.0163 | 0.0584 | 0.1191 | 0.0005 | 2.70 |
| 9 | 1.81 | 0.0315 | 0.1094 | 0.2223 | 0.0011 | 1.44 |
| 10 | 1.88 | 0.0500 | 0.1762 | 0.3584 | 0.0009 | 0.899 |
| 11 | 2.09 | 0.0316 | 0.1068 | 0.2165 | 0.0011 | 1.47 |
| 12 | 2.26 | 0.0817 | 0.2818 | 0.5717 | 0.0043 | 0.556 |
| 13 | 2.42 | 0.0482 | 0.1684 | 0.3426 | 0.0008 | 0.940 |
| 14 | 2.46 | 0.0445 | 0.1635 | 0.3347 | 0.0007 | 0.969 |
| 15 | 2.63 | 0.0464 | 0.1663 | 0.3394 | 0.0009 | 0.952 |
| 16 | 2.99 | 0.0536 | 0.2019 | 0.4144 | 0.0034 | 0.775 |
| 17 | 3.06 | 0.0694 | 0.2292 | 0.4639 | 0.0016 | 0.690 |
| 18 | 3.29 | 0.0594 | 0.1953 | 0.3949 | 0.0011 | 0.810 |
| 19 | 3.47 | 0.1610 | 0.5134 | 1.0341 | 0.0010 | 0.309 |
| 20 | 3.65 | 0.1565 | 0.5098 | 1.0300 | 0.0042 | 0.310 |
| 21 | 3.75 | 0.0993 | 0.3319 | 0.6725 | 0.0168 | 0.456 |
| 22 | 3.97 | 0.0833 | 0.2757 | 0.5582 | 0.0057 | 0.566 |
| 23 | 4.04 | 0.1626 | 0.5148 | 1.0376 | 0.0025 | 0.308 |
| 24 | 4.37 | 0.1850 | 0.5658 | 1.1354 | 0.0016 | 0.280 |
| 25 | 4.54 | 0.0375 | 0.1269 | 0.2576 | 0.0147 | 1.12 |
| 26 | 4.67 | 0.2829 | 0.8524 | 1.7074 | 0.0041 | 0.186 |
| 27 | 4.92 | 0.1608 | 0.5009 | 1.0073 | 0.0096 | 0.312 |
| 28 | 5.04 | 0.2057 | 0.6258 | 1.2550 | 0.0116 | 0.250 |
| 29 | 5.12 | 0.0935 | 0.2795 | 0.5597 | 0.0052 | 0.559 |
| 30 | 5.46 | 0.1238 | 0.3767 | 0.7557 | 0.0009 | 0.421 |
| 31 | 5.52 | 0.1181 | 0.3510 | 0.7022 | 0.0285 | 0.419 |
| 32 | 5.92 | 0.1828 | 0.5280 | 1.0533 | 0.0033 | 0.300 |
| 33 | 6.43 | 0.1895 | 0.5561 | 1.1112 | 0.0132 | 0.280 |
| 34 | 6.78 | 0.0895 | 0.2454 | 0.4865 | 0.0179 | 0.605 |
| 35 | 6.88 | 0.2083 | 0.5835 | 1.1598 | 0.0128 | 0.267 |
| 36 | 7.17 | 0.1926 | 0.5284 | 1.0477 | 0.0233 | 0.288 |
| 37 | 7.36 | 0.1731 | 0.4596 | 0.9077 | 0.0173 | 0.334 |
| 38 | 7.47 | 0.1137 | 0.2973 | 0.5860 | 0.0189 | 0.503 |
| 39 | 7.61 | 0.1092 | 0.2835 | 0.5582 | 0.0200 | 0.524 |
| 40 | 7.72 | 0.1286 | 0.3353 | 0.6606 | 0.0395 | 0.425 |
| 41 | 7.82 | 0.1087 | 0.2761 | 0.5421 | 0.0337 | 0.514 |
| 42 | 8.07 | 0.2417 | 0.6139 | 1.2051 | 0.0204 | 0.251 |
| 43 | 8.19 | 0.2294 | 0.5805 | 1.1389 | 0.0135 | 0.268 |
| 44 | 8.61 | 0.1556 | 0.3866 | 0.7567 | 0.0002 | 0.411 |
| 45 | 8.86 | 0.1382 | 0.3392 | 0.6628 | 0.1111 | 0.353 |

Over the whole mesh at 300 K, with the branches numbered by frequency and the means weighted by heat capacity:

| Branch | Mean THz | Heat capacity (kJ/(m³ K)) | Mean speed (km/s) | Mean width (THz) | Particle conductivity (mW/(m K)) |
| --- | --- | --- | --- | --- | --- |
| 1 | 0.91 | 41.9 | 0.764 | 0.0555 | 93.6 |
| 2 | 1.09 | 41.9 | 0.768 | 0.0556 | 89.9 |
| 3 | 1.25 | 41.9 | 0.666 | 0.0645 | 74.7 |
| 4 | 1.39 | 41.9 | 0.531 | 0.0775 | 16.4 |
| 5 | 1.52 | 41.9 | 0.526 | 0.0905 | 13.5 |
| 6 | 1.63 | 41.8 | 0.502 | 0.0957 | 9.1 |
| 7 | 1.75 | 41.8 | 0.500 | 0.1170 | 10.9 |
| 8 | 1.89 | 41.8 | 0.444 | 0.1341 | 5.9 |
| 9 | 1.99 | 41.7 | 0.395 | 0.1491 | 3.8 |
| 10 | 2.10 | 41.7 | 0.442 | 0.1382 | 4.4 |
| 11 | 2.24 | 41.6 | 0.399 | 0.1858 | 3.0 |
| 12 | 2.40 | 41.6 | 0.419 | 0.1876 | 3.8 |
| 13 | 2.55 | 41.5 | 0.366 | 0.1620 | 2.3 |
| 14 | 2.74 | 41.4 | 0.493 | 0.1922 | 4.1 |
| 15 | 2.91 | 41.3 | 0.541 | 0.1966 | 4.8 |
| 16 | 3.13 | 41.2 | 0.399 | 0.2886 | 2.0 |
| 17 | 3.28 | 41.1 | 0.450 | 0.3656 | 2.0 |
| 18 | 3.47 | 41.0 | 0.454 | 0.2959 | 2.3 |
| 19 | 3.61 | 40.9 | 0.388 | 0.3500 | 1.3 |
| 20 | 3.80 | 40.8 | 0.451 | 0.5443 | 1.2 |
| 21 | 4.01 | 40.7 | 0.550 | 0.3442 | 2.6 |
| 22 | 4.27 | 40.5 | 0.552 | 0.4421 | 1.9 |
| 23 | 4.43 | 40.4 | 0.586 | 0.4807 | 1.9 |
| 24 | 4.62 | 40.2 | 0.407 | 0.4112 | 1.1 |
| 25 | 4.71 | 40.1 | 0.329 | 0.2933 | 1.1 |
| 26 | 4.86 | 40.0 | 0.404 | 0.4763 | 1.1 |
| 27 | 5.02 | 39.9 | 0.388 | 0.4114 | 0.9 |
| 28 | 5.20 | 39.7 | 0.393 | 0.4111 | 0.9 |
| 29 | 5.40 | 39.6 | 0.413 | 0.5106 | 0.9 |
| 30 | 5.59 | 39.4 | 0.360 | 0.4953 | 0.9 |
| 31 | 5.80 | 39.2 | 0.503 | 0.4241 | 1.4 |
| 32 | 6.04 | 39.0 | 0.530 | 0.8022 | 0.9 |
| 33 | 6.49 | 38.5 | 0.233 | 0.6341 | 0.2 |
| 34 | 6.78 | 38.2 | 0.287 | 0.5427 | 0.4 |
| 35 | 6.92 | 38.0 | 0.290 | 0.4350 | 0.5 |
| 36 | 7.09 | 37.9 | 0.307 | 0.4792 | 0.5 |
| 37 | 7.25 | 37.7 | 0.332 | 0.3884 | 0.7 |
| 38 | 7.40 | 37.5 | 0.281 | 0.3871 | 0.5 |
| 39 | 7.64 | 37.2 | 0.251 | 0.4010 | 0.4 |
| 40 | 7.77 | 37.1 | 0.260 | 0.3487 | 0.5 |
| 41 | 7.90 | 36.9 | 0.367 | 0.3299 | 1.0 |
| 42 | 8.13 | 36.6 | 0.227 | 0.5541 | 0.2 |
| 43 | 8.29 | 36.4 | 0.233 | 0.4703 | 0.3 |
| 44 | 8.54 | 36.1 | 0.217 | 0.6185 | 0.2 |
| 45 | 8.92 | 35.6 | 0.187 | 0.3639 | 0.2 |

The heat capacity comes to 1.79 MJ/(m³ K), and the last column to 0.370 W/(m K). The mean mode moves at 0.42 km/s and has a width of 0.33 THz, against a mean spacing between branches of 9.05/45 = 0.20 THz. Weighted by the particle conductivity, the median speed is 1.46 km/s, the median lifetime 6.1 ps and the median mean free path 9.5 nm.

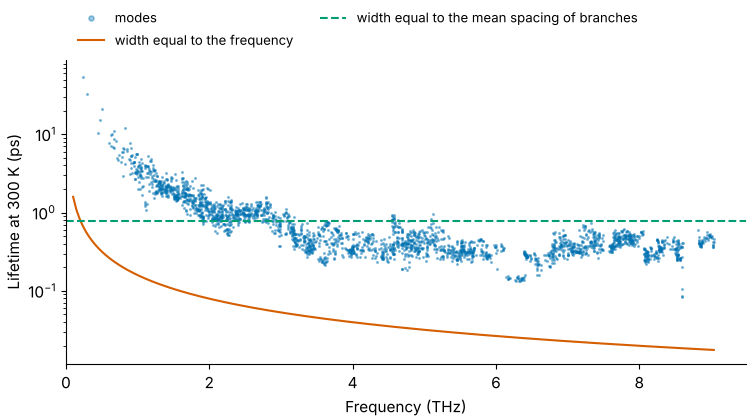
The lifetimes at 300 K of 2,500 modes of S777, picked at random from the mesh's distinct wave vectors. Modes below the dashed line overlap their neighbours, as do some above it where branches crowd. Below the solid line a mode would hardly oscillate, and none of those drawn lies there.

### The conductivity

Conductivities are in W/(m K). x, y and z are the Cartesian axes in which the conventional cell's unit vectors are a = (1.000, 0.000, 0.000), b = (−0.037, 0.999, 0.000), c = (−0.181, −0.064, 0.981).

| T (K) | xx | yy | zz | yz | xz | xy | Mean as particles | Mean between branches | Mean in total | Width ÷ frequency, capped at 100%, mean by heat capacity |
| --- | --- | --- | --- | --- | --- | --- | --- | --- | --- | --- |
| 50 | 4.317 | 2.437 | 2.589 | −0.418 | −0.066 | 0.165 | 3.080 | 0.034 | 3.114 | 0.9% |
| 100 | 1.886 | 1.031 | 1.105 | −0.189 | −0.035 | 0.074 | 1.226 | 0.115 | 1.341 | 2.3% |
| 150 | 1.299 | 0.729 | 0.791 | −0.147 | −0.031 | 0.059 | 0.770 | 0.170 | 0.940 | 3.6% |
| 200 | 1.038 | 0.605 | 0.664 | −0.131 | −0.029 | 0.053 | 0.564 | 0.205 | 0.769 | 4.9% |
| 300 | 0.791 | 0.498 | 0.558 | −0.119 | −0.028 | 0.048 | 0.370 | 0.246 | 0.616 | 7.3% |
| 400 | 0.671 | 0.451 | 0.512 | −0.114 | −0.027 | 0.046 | 0.276 | 0.269 | 0.545 | 9.8% |
| 500 | 0.599 | 0.426 | 0.488 | −0.111 | −0.026 | 0.044 | 0.220 | 0.284 | 0.504 | 12.2% |
| 600 | 0.551 | 0.411 | 0.473 | −0.109 | −0.025 | 0.043 | 0.183 | 0.295 | 0.478 | 14.7% |
| 750 | 0.501 | 0.397 | 0.459 | −0.106 | −0.024 | 0.042 | 0.147 | 0.306 | 0.452 | 18.4% |
| 900 | 0.467 | 0.388 | 0.449 | −0.104 | −0.023 | 0.041 | 0.122 | 0.313 | 0.435 | 22.0% |

At 300 K the principal values are 0.404, 0.634 and 0.809, and the terms between branches give 40% of the mean. From 300 to 600 K the mean goes as T to the power −0.36, where particles with a classical heat capacity would give −1. The value at 50 K hangs on few modes, and is the least sure.

With the heat capacity C, the mean conductivity gives the diffusivity κ/C, which sets how fast a change of temperature spreads, and the effusivity √(κC), which sets how much heat a surface takes up.

| T (K) | κ (W/(m K)) | C (MJ/(m³ K)) | Diffusivity (mm²/s) | Effusivity (W √s/(m² K)) |
| --- | --- | --- | --- | --- |
| 100 | 1.34 | 1.27 | 1.05 | 1310 |
| 300 | 0.616 | 1.79 | 0.343 | 1050 |
| 600 | 0.478 | 1.87 | 0.256 | 940 |

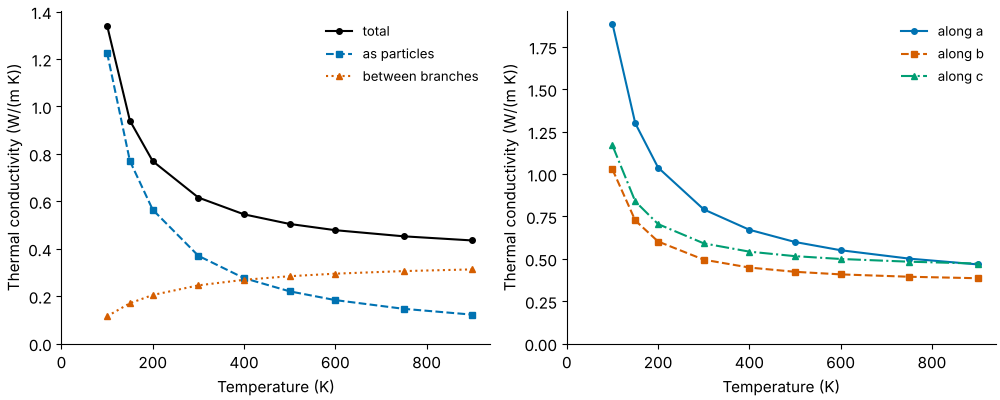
The lattice's thermal conductivity of S777, from the first run (on a mesh, with Lorentzian lines), as the mean over directions with its two parts (left), and in total along the conventional cell's axes (right).

### Which phonons carry it

| Frequency (THz) | Particle conductivity at 300 K (mW/(m K)) |
| --- | --- |
| 0.00 to 0.45 | 49.7 |
| 0.45 to 0.90 | 158.1 |
| 0.90 to 1.36 | 71.5 |
| 1.36 to 1.81 | 32.3 |
| 1.81 to 2.26 | 13.3 |
| 2.26 to 2.71 | 8.7 |
| 2.71 to 3.17 | 8.7 |
| 3.17 to 3.62 | 4.6 |
| 3.62 to 4.07 | 3.4 |
| 4.07 to 4.52 | 4.5 |
| 4.52 to 4.98 | 3.6 |
| 4.98 to 5.43 | 2.6 |
| 5.43 to 5.88 | 2.3 |
| 5.88 to 6.33 | 1.1 |
| 6.33 to 6.78 | 0.5 |
| 6.78 to 7.24 | 1.4 |
| 7.24 to 7.69 | 1.2 |
| 7.69 to 8.14 | 1.7 |
| 8.14 to 8.59 | 0.6 |
| 8.59 to 9.05 | 0.2 |

| Mean free path up to (nm) | Share of the particle conductivity |
| --- | --- |
| 0.12 | 0.9% |
| 0.24 | 4.1% |
| 0.48 | 9.1% |
| 0.96 | 15.4% |
| 1.9 | 23.7% |
| 3.9 | 33.5% |
| 7.7 | 46.9% |
| 15 | 62.2% |
| 31 | 74.8% |
| 62 | 92.7% |

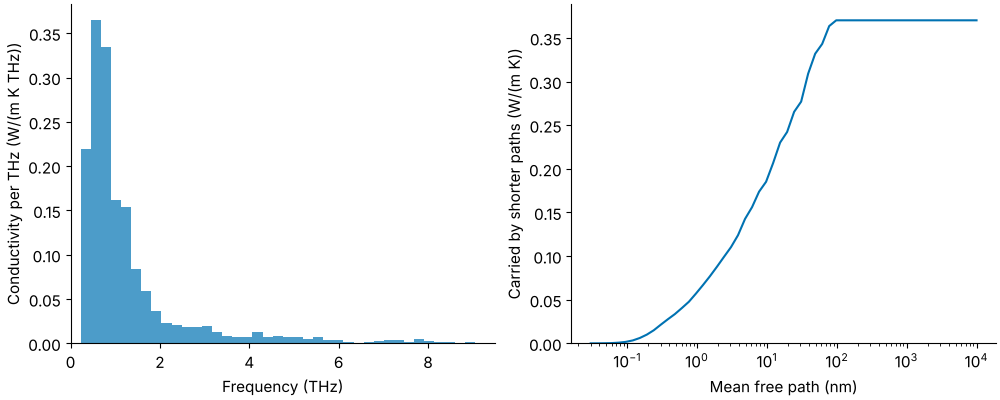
Which phonons of S777 carry the particle part of the conductivity at 300 K, by frequency (left) and accumulated over mean free path (right). Half of it comes from under 0.8 THz, and half from paths shorter than 9.5 nm.

Walls a distance L apart add a rate of about v/L to each mode. This is the mean conductivity with them, taking the terms between branches as unchanged, beside that of an isotopically pure crystal.

| T (K) | Large crystal | L = 10 nm | L = 30 nm | L = 100 nm | L = 1,000 nm | No isotopes |
| --- | --- | --- | --- | --- | --- | --- |
| 100 | 1.34 | 0.510 | 0.721 | 0.967 | 1.27 | 1.35 |
| 300 | 0.616 | 0.445 | 0.510 | 0.566 | 0.609 | 0.617 |
| 600 | 0.478 | 0.415 | 0.444 | 0.464 | 0.477 | 0.479 |

### Convergence

At 300 K, as means over directions in W/(m K):

| Run | Wave vectors | Range of the constants (Å) | As particles | Between branches | Total |
| --- | --- | --- | --- | --- | --- |
| Main | 540 | 6.14 | 0.370 | 0.246 | 0.616 |
| Coarser mesh | 220 | 6.14 | 0.338 | 0.245 | 0.583 |
| Coarser mesh and shorter range | 220 | 5.04 | 0.318 | 0.246 | 0.564 |

The bar below also uses the test against r²SCAN+rVV10 that was made for the thermal expansion, in which the potential's harmonic forces were 1.00 times DFT's, and its anharmonic ones 1.05 times.

The runs' differences give an error bar on the mean at 300 K. Where the finer mesh gives more, what a mesh misses is taken to go as its spacing. The particle part goes as the harmonic constants to the power 3.5, over the square of the cubic ones, and the coherence roughly as the root of the harmonic ones. Scaling each set to match DFT's forces gives the last two rows.

| Source | Arithmetic | Change (W/(m K)) |
| --- | --- | --- |
| Mesh, carried on to an endless one | (0.616 − 0.583)/(∛(540/220) − 1) | 0.095 |
| Range of the constants | 0.564 − 0.583 | −0.019 |
| The potential against DFT, in the particle part | 0.370 × (1.05²/1.00^3.5 − 1) | 0.038 |
| The potential against DFT, in the coherence | 0.246 × (1/√1.00 − 1) | 0.000 |

The root of the sum of their squares is 0.104 W/(m K).

A finite mesh misses the longest sound waves, and relaxation times treat collisions that keep the crystal momentum as if they resisted the flow. Both tend to make the value too low, and leaving out four-phonon scattering and defects makes it too high.

## The polymorph's values

At 300 K the mean is 0.62 ± 0.10 W/(m K). That bar is the mean's alone, and covers the mesh and the range of the third-order constants, and the potential's difference from DFT. It doesn't cover the harmonic supercell's size, four-phonon scattering, the shift of frequencies with temperature or defects, which may matter more.

At 300 K S777 conducts 0.791, 0.495 and 0.591 W/(m K) along its conventional axes a, b and c. Half of its particle part comes from mean free paths under 9.5 nm, and grains of 30 nm would bring the mean down to 0.510 W/(m K).

This is the lattice's part alone. If it is a metal, as in the DFT that relaxed it, the electrons carry heat too and scatter the phonons, and both are left out. The potential has no spins, so magnetic order, its heat capacity and its coupling to the lattice are left out. In S777 41% of the rms force at 300 K isn't harmonic, so its values at that temperature and above are rough. No separate long-range electric term is added to the phonons, so the splitting of longitudinal from transverse optical modes is missing at Γ and rough near it. The values are for a perfect crystal, and assume that the phase survives at each temperature.


